# Valence photoemission: VXe2Se3N, polymorph S1 (part 2 of 2)

Calculated with VASP (r²SCAN).

The nominal charges in VXe2Se3N are V +5, Xe +2, Se -2 and N -3.

## V2Se9, a competing phase

In LAK, on a 4×4×4 mesh, the highest filled level is at 3.6138 eV. The settings and the last cycles are below, and then, as a sample of VASP's projections, those of the highest filled band at the first k-point. The atoms are 4 V, 18 Se, in that order.

```
ENCUT = 500
ISMEAR = 0
SIGMA = 0.03
METAGGA = LAK
LORBIT = 1
RWIGS = 1.45 1.2

       N       E                     dE             d eps       ncg     rms          rms(c)
DAV:  10     0.249390812873E+03   -0.25350E-04   -0.20145E-04  5168   0.102E-01    0.158E-02
DAV:  11     0.249390811002E+03   -0.18713E-05   -0.68317E-05  4416   0.106E-01
   1 F= 0.24939081E+03 E0= 0.24939081E+03  d E =-.322281E-50

band    80 # energy    3.53201335 # occ.  2.00000000
ion      s     py     pz     px    dxy    dyz    dz2    dxz  x2-y2  fy3x2   fxyz   fyz2    fz3   fxz2   fzx2    fx3    tot
    1  0.001  0.000  0.000  0.000  0.017  0.002  0.003  0.093  0.067  0.000  0.000  0.000  0.000  0.000  0.001  0.000  0.183
    2  0.001  0.000  0.000  0.000  0.017  0.002  0.003  0.093  0.067  0.000  0.000  0.000  0.000  0.000  0.001  0.000  0.183
    3  0.001  0.000  0.000  0.000  0.017  0.002  0.003  0.093  0.067  0.000  0.000  0.000  0.000  0.000  0.001  0.000  0.183
    4  0.001  0.000  0.000  0.000  0.017  0.002  0.003  0.093  0.067  0.000  0.000  0.000  0.000  0.000  0.001  0.000  0.183
    5  0.000  0.000  0.000  0.001  0.000  0.000  0.000  0.000  0.000  0.000  0.000  0.000  0.000  0.000  0.000  0.000  0.001
    6  0.000  0.000  0.000  0.001  0.000  0.000  0.000  0.000  0.000  0.000  0.000  0.000  0.000  0.000  0.000  0.000  0.001
    7  0.000  0.002  0.002  0.003  0.000  0.000  0.000  0.000  0.000  0.000  0.000  0.000  0.000  0.000  0.000  0.000  0.008
    8  0.000  0.002  0.002  0.003  0.000  0.000  0.000  0.000  0.000  0.000  0.000  0.000  0.000  0.000  0.000  0.000  0.008
    9  0.000  0.002  0.002  0.003  0.000  0.000  0.000  0.000  0.000  0.000  0.000  0.000  0.000  0.000  0.000  0.000  0.008
   10  0.000  0.002  0.002  0.003  0.000  0.000  0.000  0.000  0.000  0.000  0.000  0.000  0.000  0.000  0.000  0.000  0.008
   11  0.000  0.003  0.001  0.001  0.000  0.000  0.000  0.000  0.000  0.000  0.000  0.000  0.000  0.000  0.000  0.000  0.006
   12  0.000  0.003  0.001  0.001  0.000  0.000  0.000  0.000  0.000  0.000  0.000  0.000  0.000  0.000  0.000  0.000  0.006
   13  0.000  0.003  0.001  0.001  0.000  0.000  0.000  0.000  0.000  0.000  0.000  0.000  0.000  0.000  0.000  0.000  0.006
   14  0.000  0.003  0.001  0.001  0.000  0.000  0.000  0.000  0.000  0.000  0.000  0.000  0.000  0.000  0.000  0.000  0.006
   15  0.000  0.004  0.001  0.007  0.000  0.000  0.000  0.000  0.000  0.000  0.000  0.000  0.000  0.000  0.000  0.000  0.012
   16  0.000  0.004  0.001  0.007  0.000  0.000  0.000  0.000  0.000  0.000  0.000  0.000  0.000  0.000  0.000  0.000  0.012
   17  0.000  0.004  0.001  0.007  0.000  0.000  0.000  0.000  0.000  0.000  0.000  0.000  0.000  0.000  0.000  0.000  0.012
   18  0.000  0.004  0.001  0.007  0.000  0.000  0.000  0.000  0.000  0.000  0.000  0.000  0.000  0.000  0.000  0.000  0.012
   19  0.000  0.000  0.000  0.001  0.000  0.000  0.000  0.000  0.000  0.000  0.000  0.000  0.000  0.000  0.000  0.000  0.001
   20  0.000  0.000  0.000  0.001  0.000  0.000  0.000  0.000  0.000  0.000  0.000  0.000  0.000  0.000  0.000  0.000  0.001
   21  0.000  0.000  0.000  0.003  0.000  0.000  0.000  0.000  0.000  0.000  0.000  0.000  0.000  0.000  0.000  0.000  0.003
   22  0.000  0.000  0.000  0.003  0.000  0.000  0.000  0.000  0.000  0.000  0.000  0.000  0.000  0.000  0.000  0.000  0.003
tot    0.004  0.039  0.014  0.050  0.069  0.010  0.011  0.374  0.269  0.002  0.001  0.000  0.001  0.001  0.002  0.001  0.851
```

The filled states of r²SCAN, per eV and atom, summed from VASP's projections with a Gaussian of standard deviation 0.15 eV, and the two spectra in barns per eV and atom, are below. Rows with next to no filled states are left out.

| Binding energy (eV) | V s | V p | V d | V f | Se s | Se p | Se d | At 1.5 keV | At 6 keV |
| --- | --- | --- | --- | --- | --- | --- | --- | --- | --- |
| -0.4 | 0.000 | 0.000 | 0.001 | 0.000 | 0.000 | 0.000 | 0.000 | 8.56 | 0.146 |
| -0.2 | 0.000 | 0.000 | 0.039 | 0.000 | 0.000 | 0.006 | 0.000 | 31.1 | 0.538 |
| 0.0 | 0.001 | 0.002 | 0.231 | 0.001 | 0.001 | 0.036 | 0.003 | 68.4 | 1.24 |
| 0.2 | 0.001 | 0.003 | 0.289 | 0.002 | 0.002 | 0.054 | 0.004 | 108 | 2.2 |
| 0.4 | 0.000 | 0.003 | 0.123 | 0.002 | 0.002 | 0.092 | 0.003 | 157 | 3.65 |
| 0.6 | 0.000 | 0.005 | 0.092 | 0.003 | 0.004 | 0.190 | 0.003 | 223 | 5.57 |
| 0.8 | 0.001 | 0.006 | 0.082 | 0.003 | 0.006 | 0.228 | 0.005 | 290 | 7.42 |
| 1.0 | 0.001 | 0.006 | 0.104 | 0.004 | 0.008 | 0.275 | 0.006 | 357 | 9.18 |
| 1.2 | 0.001 | 0.007 | 0.153 | 0.005 | 0.009 | 0.346 | 0.007 | 427 | 10.9 |
| 1.4 | 0.001 | 0.009 | 0.196 | 0.005 | 0.010 | 0.391 | 0.007 | 487 | 12.4 |
| 1.6 | 0.001 | 0.011 | 0.228 | 0.005 | 0.009 | 0.421 | 0.008 | 527 | 13.3 |
| 1.8 | 0.001 | 0.015 | 0.223 | 0.005 | 0.008 | 0.441 | 0.009 | 540 | 13.6 |
| 2.0 | 0.001 | 0.019 | 0.176 | 0.004 | 0.009 | 0.426 | 0.008 | 516 | 13.1 |
| 2.2 | 0.001 | 0.019 | 0.134 | 0.003 | 0.007 | 0.382 | 0.008 | 445 | 11.3 |
| 2.4 | 0.001 | 0.013 | 0.088 | 0.002 | 0.005 | 0.253 | 0.005 | 347 | 8.86 |
| 2.6 | 0.001 | 0.009 | 0.068 | 0.001 | 0.005 | 0.168 | 0.004 | 284 | 7.31 |
| 2.8 | 0.001 | 0.013 | 0.092 | 0.002 | 0.008 | 0.229 | 0.005 | 288 | 7.44 |
| 3.0 | 0.002 | 0.016 | 0.077 | 0.002 | 0.009 | 0.246 | 0.006 | 319 | 8.32 |
| 3.2 | 0.002 | 0.018 | 0.062 | 0.002 | 0.009 | 0.272 | 0.006 | 356 | 9.32 |
| 3.4 | 0.002 | 0.018 | 0.068 | 0.002 | 0.010 | 0.333 | 0.008 | 384 | 10.1 |
| 3.6 | 0.002 | 0.017 | 0.057 | 0.002 | 0.011 | 0.318 | 0.007 | 379 | 10.1 |
| 3.8 | 0.002 | 0.017 | 0.033 | 0.001 | 0.012 | 0.250 | 0.006 | 358 | 9.66 |
| 4.0 | 0.002 | 0.022 | 0.030 | 0.001 | 0.017 | 0.268 | 0.006 | 365 | 10 |
| 4.2 | 0.004 | 0.024 | 0.033 | 0.001 | 0.022 | 0.310 | 0.007 | 398 | 11.1 |
| 4.4 | 0.009 | 0.020 | 0.027 | 0.001 | 0.026 | 0.318 | 0.007 | 433 | 12.3 |
| 4.6 | 0.015 | 0.018 | 0.031 | 0.002 | 0.033 | 0.365 | 0.008 | 458 | 13.2 |
| 4.8 | 0.015 | 0.015 | 0.034 | 0.002 | 0.032 | 0.349 | 0.007 | 450 | 13 |
| 5.0 | 0.016 | 0.012 | 0.030 | 0.001 | 0.025 | 0.297 | 0.006 | 427 | 12.3 |
| 5.2 | 0.026 | 0.011 | 0.030 | 0.001 | 0.023 | 0.300 | 0.006 | 422 | 12.2 |
| 5.4 | 0.034 | 0.009 | 0.034 | 0.001 | 0.022 | 0.343 | 0.007 | 425 | 12.2 |
| 5.6 | 0.032 | 0.007 | 0.030 | 0.001 | 0.017 | 0.314 | 0.006 | 398 | 11.4 |
| 5.8 | 0.027 | 0.004 | 0.025 | 0.001 | 0.011 | 0.267 | 0.005 | 331 | 9.36 |
| 6.0 | 0.020 | 0.003 | 0.019 | 0.001 | 0.007 | 0.195 | 0.003 | 228 | 6.42 |
| 6.2 | 0.006 | 0.001 | 0.006 | 0.000 | 0.002 | 0.058 | 0.001 | 115 | 3.24 |
| 6.4 | 0.001 | 0.000 | 0.001 | 0.000 | 0.000 | 0.005 | 0.000 | 38 | 1.07 |
| 11.2 | 0.000 | 0.000 | 0.000 | 0.000 | 0.007 | 0.000 | 0.000 | 77.7 | 4.54 |
| 11.4 | 0.000 | 0.001 | 0.002 | 0.000 | 0.106 | 0.002 | 0.000 | 252 | 14.8 |
| 11.6 | 0.001 | 0.002 | 0.008 | 0.002 | 0.428 | 0.010 | 0.001 | 507 | 29.7 |
| 11.8 | 0.002 | 0.003 | 0.013 | 0.003 | 0.607 | 0.015 | 0.002 | 682 | 39.8 |
| 12.0 | 0.001 | 0.003 | 0.012 | 0.002 | 0.517 | 0.014 | 0.001 | 687 | 40.1 |
| 12.2 | 0.001 | 0.005 | 0.010 | 0.001 | 0.462 | 0.014 | 0.001 | 570 | 33.2 |
| 12.4 | 0.000 | 0.005 | 0.005 | 0.001 | 0.282 | 0.009 | 0.001 | 378 | 22 |
| 12.6 | 0.000 | 0.002 | 0.001 | 0.000 | 0.078 | 0.003 | 0.000 | 186 | 10.8 |
| 12.8 | 0.000 | 0.000 | 0.000 | 0.000 | 0.010 | 0.000 | 0.000 | 94.2 | 5.47 |
| 13.0 | 0.000 | 0.000 | 0.001 | 0.000 | 0.044 | 0.001 | 0.000 | 137 | 8 |
| 13.2 | 0.000 | 0.002 | 0.005 | 0.001 | 0.243 | 0.006 | 0.001 | 236 | 13.8 |
| 13.4 | 0.000 | 0.003 | 0.005 | 0.001 | 0.261 | 0.007 | 0.001 | 241 | 14.1 |
| 13.6 | 0.000 | 0.001 | 0.001 | 0.000 | 0.054 | 0.002 | 0.000 | 136 | 7.92 |
| 13.8 | 0.000 | 0.000 | 0.000 | 0.000 | 0.002 | 0.000 | 0.000 | 42.1 | 2.45 |
| 14.6 | 0.000 | 0.000 | 0.000 | 0.000 | 0.001 | 0.000 | 0.000 | 33.3 | 1.9 |
| 14.8 | 0.000 | 0.001 | 0.000 | 0.000 | 0.033 | 0.002 | 0.000 | 131 | 7.51 |
| 15.0 | 0.001 | 0.004 | 0.003 | 0.000 | 0.215 | 0.014 | 0.002 | 322 | 18.4 |
| 15.2 | 0.002 | 0.011 | 0.006 | 0.000 | 0.419 | 0.026 | 0.003 | 529 | 30.2 |
| 15.4 | 0.003 | 0.018 | 0.010 | 0.001 | 0.536 | 0.034 | 0.004 | 624 | 35.5 |
| 15.6 | 0.005 | 0.014 | 0.008 | 0.001 | 0.417 | 0.027 | 0.003 | 548 | 31.2 |
| 15.8 | 0.008 | 0.005 | 0.002 | 0.000 | 0.214 | 0.013 | 0.001 | 401 | 22.9 |
| 16.0 | 0.013 | 0.002 | 0.001 | 0.000 | 0.209 | 0.012 | 0.001 | 298 | 17 |
| 16.2 | 0.012 | 0.001 | 0.000 | 0.000 | 0.175 | 0.010 | 0.001 | 214 | 12.3 |
| 16.4 | 0.004 | 0.000 | 0.000 | 0.000 | 0.058 | 0.003 | 0.000 | 116 | 6.63 |
| 16.6 | 0.000 | 0.000 | 0.000 | 0.000 | 0.006 | 0.000 | 0.000 | 40.3 | 2.31 |

The peaks at 1.5 keV are below. A peak's place in LAK is the energy that has the same share of the electrons above it.

| Phase | Binding energy (eV) | In LAK (eV) | Height (b/eV per atom) | Made of |
| --- | --- | --- | --- | --- |
| V2Se9 | 1.8 ± <0.1 | 1.8 | 540 | Se p 91% |
| V2Se9 | 4.7 ± <0.1 | 4.7 | 458 | Se p 86% |
| V2Se9 | 11.9 ± 0.1 | 11.8 | 704 | Se s 97% |
| V2Se9 | 13.3 ± 0.1 | 13.2 | 257 | Se s 97% |
| V2Se9 | 15.4 ± <0.1 | 15.4 | 624 | Se s 93% |

## Xe, a competing phase

In r²SCAN, on a 8×8×8 mesh, the highest filled level is at -4.0806 eV. The settings and the last cycles are below, and then, as a sample of VASP's projections, those of the highest filled band at the first k-point. The atoms are 1 Xe, in that order.

```
ENCUT = 500
ISMEAR = 0
SIGMA = 0.03
METAGGA = R2SCAN
LORBIT = 1
RWIGS = 1.4

       N       E                     dE             d eps       ncg     rms          rms(c)
DAV:   5    -0.238501580798E+02   -0.33711E-05   -0.24260E-06  1328   0.901E-03    0.444E-03
DAV:   6    -0.238501579927E+02    0.87093E-07   -0.15971E-08  1504   0.720E-04
   1 F= -.23850158E+02 E0= -.23850158E+02  d E =-.591433E-11

band     4 # energy   -4.08058200 # occ.  1.99999999
ion      s     py     pz     px    dxy    dyz    dz2    dxz  x2-y2  fy3x2   fxyz   fyz2    fz3   fxz2   fzx2    fx3    tot
    1  0.000  0.119  0.476  0.119  0.000  0.000  0.000  0.000  0.000  0.000  0.000  0.000  0.000  0.000  0.000  0.000  0.713
```

In LAK, on a 8×8×8 mesh, the highest filled level is at -4.0243 eV. The settings and the last cycles are below, and then, as a sample of VASP's projections, those of the highest filled band at the first k-point. The atoms are 1 Xe, in that order.

```
ENCUT = 500
ISMEAR = 0
SIGMA = 0.03
METAGGA = LAK
LORBIT = 1
RWIGS = 1.4

       N       E                     dE             d eps       ncg     rms          rms(c)
DAV:   6     0.361157047076E+02    0.24006E-05   -0.58705E-07  1360   0.501E-03    0.479E-04
DAV:   7     0.361157051123E+02    0.40473E-06   -0.63868E-09  1440   0.618E-04
   1 F= 0.36115705E+02 E0= 0.36115705E+02  d E =-.526687E-19

band     4 # energy   -4.02430690 # occ.  2.00000000
ion      s     py     pz     px    dxy    dyz    dz2    dxz  x2-y2  fy3x2   fxyz   fyz2    fz3   fxz2   fzx2    fx3    tot
    1  0.000  0.118  0.475  0.118  0.000  0.000  0.000  0.000  0.000  0.000  0.000  0.000  0.000  0.000  0.000  0.000  0.711
```

The filled states of r²SCAN, per eV and atom, summed from VASP's projections with a Gaussian of standard deviation 0.15 eV, and the two spectra in barns per eV and atom, are below. Rows with next to no filled states are left out.

| Binding energy (eV) | Xe s | Xe p | At 1.5 keV | At 6 keV |
| --- | --- | --- | --- | --- |
| -0.4 | 0.000 | 0.005 | 150 | 7.17 |
| -0.2 | 0.000 | 0.151 | 650 | 31.1 |
| 0.0 | 0.000 | 1.143 | 1760 | 84.1 |
| 0.2 | 0.001 | 3.023 | 3080 | 148 |
| 0.4 | 0.001 | 3.699 | 3720 | 178 |
| 0.6 | 0.002 | 2.919 | 3360 | 161 |
| 0.8 | 0.003 | 1.903 | 2570 | 123 |
| 1.0 | 0.004 | 1.353 | 2050 | 98.5 |
| 1.2 | 0.005 | 1.587 | 1980 | 95.1 |
| 1.4 | 0.005 | 2.015 | 1880 | 90.4 |
| 1.6 | 0.002 | 1.147 | 1330 | 63.9 |
| 1.8 | 0.000 | 0.252 | 618 | 29.6 |
| 2.0 | 0.000 | 0.019 | 179 | 8.6 |
| 12.0 | 0.008 | 0.000 | 303 | 21 |
| 12.2 | 0.313 | 0.000 | 1180 | 81.6 |
| 12.4 | 2.416 | 0.000 | 2540 | 176 |
| 12.6 | 3.824 | 0.000 | 3070 | 213 |
| 12.8 | 1.468 | 0.000 | 2100 | 146 |
| 13.0 | 0.166 | 0.000 | 826 | 57.3 |
| 13.2 | 0.005 | 0.000 | 188 | 13.1 |

The peaks at 1.5 keV are below. A peak's place in LAK is the energy that has the same share of the electrons above it.

| Phase | Binding energy (eV) | In LAK (eV) | Height (b/eV per atom) | Made of |
| --- | --- | --- | --- | --- |
| Xe | 0.4 ± <0.1 | 0.4 | 3720 | Xe p 100% |
| Xe | 12.6 ± <0.1 | 12.6 | 3070 | Xe s 100% |

## VN, a competing phase

In r²SCAN, on a 14×16×16 mesh, the Fermi level is at 12.2339 eV. The settings and the last cycles are below, and then, as a sample of VASP's projections, those of the highest filled band at the first k-point. The atoms are 1 N, 1 V, in that order.

```
ENCUT = 500
ISMEAR = 0
SIGMA = 0.1
METAGGA = R2SCAN
LORBIT = 1
RWIGS = 0.85 1.45

       N       E                     dE             d eps       ncg     rms          rms(c)
DAV:  12    -0.279928772483E+02    0.21331E-05   -0.19940E-06  4488   0.333E-02    0.477E-03
DAV:  13    -0.279928765992E+02    0.64911E-06   -0.13855E-06  4056   0.283E-02
   1 F= -.27992877E+02 E0= -.27992330E+02  d E =-.109297E-02

band     9 # energy   10.48512004 # occ.  2.00000000
ion      s     py     pz     px    dxy    dyz    dz2    dxz  x2-y2  fy3x2   fxyz   fyz2    fz3   fxz2   fzx2    fx3    tot
    1  0.000  0.000  0.645  0.000  0.000  0.000  0.000  0.000  0.000  0.000  0.000  0.000  0.000  0.000  0.000  0.000  0.645
    2  0.000  0.000  0.144  0.000  0.000  0.000  0.000  0.000  0.000  0.000  0.000  0.000  0.090  0.000  0.000  0.000  0.234
tot    0.000  0.000  0.788  0.000  0.000  0.000  0.000  0.000  0.000  0.000  0.000  0.000  0.090  0.000  0.000  0.000  0.879
```

In LAK, on a 14×16×16 mesh, the Fermi level is at 12.5681 eV. The settings and the last cycles are below, and then, as a sample of VASP's projections, those of the highest filled band at the first k-point. The atoms are 1 N, 1 V, in that order.

```
ENCUT = 500
ISMEAR = 0
SIGMA = 0.1
METAGGA = LAK
LORBIT = 1
RWIGS = 0.85 1.45

       N       E                     dE             d eps       ncg     rms          rms(c)
DAV:   9    -0.137481805384E+02   -0.65340E-05   -0.16734E-06  6880   0.330E-02    0.577E-03
DAV:  10    -0.137481800348E+02    0.50363E-06   -0.90334E-07  5568   0.306E-02
   1 F= -.13748180E+02 E0= -.13747753E+02  d E =-.854087E-03

band     9 # energy   10.70065554 # occ.  2.00000000
ion      s     py     pz     px    dxy    dyz    dz2    dxz  x2-y2  fy3x2   fxyz   fyz2    fz3   fxz2   fzx2    fx3    tot
    1  0.000  0.000  0.640  0.000  0.000  0.000  0.000  0.000  0.000  0.000  0.000  0.000  0.000  0.000  0.000  0.000  0.641
    2 -0.000  0.000  0.145  0.000  0.000  0.000  0.000  0.000  0.000  0.000  0.000  0.000  0.092  0.000  0.000  0.000  0.236
tot   -0.000  0.000  0.785  0.000  0.000  0.000  0.000  0.000  0.000  0.000  0.000  0.000  0.092  0.000  0.000  0.000  0.877
```

The filled states of r²SCAN, per eV and atom, summed from VASP's projections with a Gaussian of standard deviation 0.15 eV, and the two spectra in barns per eV and atom, are below. Rows with next to no filled states are left out.

| Binding energy (eV) | N s | N p | N d | V s | V p | V d | V f | At 1.5 keV | At 6 keV |
| --- | --- | --- | --- | --- | --- | --- | --- | --- | --- |
| -0.4 | 0.000 | 0.000 | 0.000 | 0.000 | 0.000 | 0.001 | 0.000 | 1.58 | 0.0119 |
| -0.2 | 0.000 | 0.001 | 0.000 | 0.000 | 0.001 | 0.011 | 0.000 | 7.08 | 0.0579 |
| 0.0 | 0.000 | 0.005 | 0.001 | 0.001 | 0.007 | 0.063 | 0.001 | 21.8 | 0.189 |
| 0.2 | 0.000 | 0.013 | 0.001 | 0.003 | 0.025 | 0.189 | 0.004 | 48.2 | 0.429 |
| 0.4 | 0.000 | 0.020 | 0.002 | 0.006 | 0.048 | 0.382 | 0.007 | 79.9 | 0.721 |
| 0.6 | 0.001 | 0.026 | 0.004 | 0.009 | 0.053 | 0.510 | 0.010 | 106 | 0.969 |
| 0.8 | 0.001 | 0.034 | 0.005 | 0.015 | 0.051 | 0.650 | 0.013 | 119 | 1.08 |
| 1.0 | 0.001 | 0.033 | 0.005 | 0.015 | 0.039 | 0.640 | 0.013 | 110 | 0.96 |
| 1.2 | 0.001 | 0.033 | 0.003 | 0.006 | 0.021 | 0.422 | 0.011 | 82.8 | 0.654 |
| 1.4 | 0.000 | 0.031 | 0.002 | 0.001 | 0.011 | 0.269 | 0.008 | 56.1 | 0.377 |
| 1.6 | 0.000 | 0.028 | 0.002 | 0.001 | 0.008 | 0.209 | 0.006 | 40.4 | 0.235 |
| 1.8 | 0.000 | 0.032 | 0.002 | 0.000 | 0.009 | 0.187 | 0.006 | 32.1 | 0.178 |
| 2.0 | 0.000 | 0.024 | 0.001 | 0.000 | 0.006 | 0.147 | 0.005 | 24.7 | 0.138 |
| 2.2 | 0.000 | 0.012 | 0.001 | 0.000 | 0.004 | 0.082 | 0.002 | 17.2 | 0.102 |
| 2.4 | 0.000 | 0.015 | 0.000 | 0.000 | 0.004 | 0.049 | 0.002 | 12.3 | 0.0837 |
| 2.6 | 0.000 | 0.026 | 0.000 | 0.000 | 0.005 | 0.033 | 0.003 | 12.1 | 0.0945 |
| 2.8 | 0.000 | 0.049 | 0.000 | 0.000 | 0.007 | 0.044 | 0.006 | 19.5 | 0.159 |
| 3.0 | 0.000 | 0.132 | 0.001 | 0.001 | 0.019 | 0.106 | 0.015 | 36.7 | 0.303 |
| 3.2 | 0.000 | 0.259 | 0.001 | 0.002 | 0.036 | 0.216 | 0.027 | 59.1 | 0.495 |
| 3.4 | 0.001 | 0.341 | 0.001 | 0.004 | 0.047 | 0.294 | 0.033 | 76.8 | 0.663 |
| 3.6 | 0.001 | 0.336 | 0.001 | 0.004 | 0.051 | 0.276 | 0.031 | 87.8 | 0.804 |
| 3.8 | 0.001 | 0.368 | 0.001 | 0.005 | 0.067 | 0.276 | 0.030 | 98.4 | 0.985 |
| 4.0 | 0.002 | 0.415 | 0.001 | 0.009 | 0.080 | 0.310 | 0.030 | 110 | 1.21 |
| 4.2 | 0.003 | 0.421 | 0.002 | 0.017 | 0.084 | 0.322 | 0.029 | 114 | 1.37 |
| 4.4 | 0.003 | 0.366 | 0.002 | 0.019 | 0.074 | 0.289 | 0.025 | 105 | 1.35 |
| 4.6 | 0.003 | 0.257 | 0.001 | 0.015 | 0.050 | 0.211 | 0.018 | 88.1 | 1.21 |
| 4.8 | 0.003 | 0.201 | 0.001 | 0.016 | 0.045 | 0.157 | 0.014 | 76.5 | 1.13 |
| 5.0 | 0.004 | 0.203 | 0.001 | 0.017 | 0.051 | 0.149 | 0.016 | 74.3 | 1.19 |
| 5.2 | 0.005 | 0.205 | 0.001 | 0.023 | 0.056 | 0.138 | 0.016 | 75.2 | 1.29 |
| 5.4 | 0.005 | 0.186 | 0.001 | 0.024 | 0.052 | 0.124 | 0.014 | 72.7 | 1.28 |
| 5.6 | 0.005 | 0.173 | 0.000 | 0.017 | 0.049 | 0.118 | 0.013 | 66.1 | 1.15 |
| 5.8 | 0.004 | 0.142 | 0.000 | 0.014 | 0.039 | 0.099 | 0.010 | 60 | 1.04 |
| 6.0 | 0.004 | 0.133 | 0.000 | 0.016 | 0.037 | 0.097 | 0.008 | 60.2 | 1.1 |
| 6.2 | 0.005 | 0.154 | 0.000 | 0.026 | 0.039 | 0.120 | 0.009 | 67.9 | 1.34 |
| 6.4 | 0.005 | 0.168 | 0.000 | 0.032 | 0.044 | 0.132 | 0.009 | 81.4 | 1.7 |
| 6.6 | 0.004 | 0.200 | 0.000 | 0.044 | 0.053 | 0.155 | 0.009 | 102 | 2.24 |
| 6.8 | 0.005 | 0.288 | 0.001 | 0.070 | 0.072 | 0.225 | 0.012 | 124 | 2.84 |
| 7.0 | 0.005 | 0.305 | 0.001 | 0.082 | 0.071 | 0.238 | 0.011 | 130 | 3.11 |
| 7.2 | 0.003 | 0.231 | 0.000 | 0.073 | 0.049 | 0.177 | 0.008 | 113 | 2.87 |
| 7.4 | 0.002 | 0.151 | 0.000 | 0.060 | 0.030 | 0.106 | 0.005 | 85.7 | 2.33 |
| 7.6 | 0.001 | 0.092 | 0.000 | 0.046 | 0.019 | 0.055 | 0.003 | 58.8 | 1.73 |
| 7.8 | 0.001 | 0.050 | 0.000 | 0.030 | 0.011 | 0.025 | 0.002 | 36.8 | 1.17 |
| 8.0 | 0.000 | 0.022 | 0.000 | 0.017 | 0.004 | 0.010 | 0.001 | 21 | 0.712 |
| 8.2 | 0.000 | 0.011 | 0.000 | 0.010 | 0.001 | 0.004 | 0.001 | 11.1 | 0.403 |
| 8.4 | 0.000 | 0.005 | 0.000 | 0.005 | 0.000 | 0.002 | 0.000 | 5.43 | 0.207 |
| 8.6 | 0.000 | 0.001 | 0.000 | 0.002 | 0.000 | 0.001 | 0.000 | 2.21 | 0.087 |
| 15.2 | 0.009 | 0.000 | 0.000 | 0.000 | 0.001 | 0.002 | 0.001 | 60.2 | 1.04 |
| 15.4 | 0.133 | 0.000 | 0.000 | 0.001 | 0.011 | 0.036 | 0.007 | 193 | 3.36 |
| 15.6 | 0.521 | 0.001 | 0.000 | 0.007 | 0.057 | 0.128 | 0.026 | 380 | 6.67 |
| 15.8 | 0.697 | 0.002 | 0.000 | 0.019 | 0.101 | 0.144 | 0.030 | 481 | 8.57 |
| 16.0 | 0.487 | 0.002 | 0.000 | 0.026 | 0.088 | 0.077 | 0.018 | 428 | 7.81 |
| 16.2 | 0.286 | 0.001 | 0.000 | 0.027 | 0.055 | 0.035 | 0.009 | 307 | 5.82 |
| 16.4 | 0.193 | 0.001 | 0.000 | 0.027 | 0.037 | 0.019 | 0.006 | 211 | 4.18 |
| 16.6 | 0.144 | 0.001 | 0.000 | 0.026 | 0.026 | 0.012 | 0.004 | 154 | 3.2 |
| 16.8 | 0.112 | 0.001 | 0.000 | 0.025 | 0.019 | 0.007 | 0.003 | 121 | 2.62 |
| 17.0 | 0.094 | 0.001 | 0.000 | 0.025 | 0.014 | 0.005 | 0.002 | 98.2 | 2.21 |
| 17.2 | 0.072 | 0.001 | 0.000 | 0.022 | 0.010 | 0.003 | 0.002 | 80.7 | 1.87 |
| 17.4 | 0.062 | 0.000 | 0.000 | 0.022 | 0.007 | 0.002 | 0.002 | 66.7 | 1.6 |
| 17.6 | 0.048 | 0.000 | 0.000 | 0.019 | 0.005 | 0.001 | 0.001 | 54.3 | 1.34 |
| 17.8 | 0.039 | 0.000 | 0.000 | 0.017 | 0.003 | 0.001 | 0.001 | 42.6 | 1.07 |
| 18.0 | 0.028 | 0.000 | 0.000 | 0.013 | 0.001 | 0.000 | 0.001 | 30.8 | 0.794 |
| 18.2 | 0.016 | 0.000 | 0.000 | 0.008 | 0.001 | 0.000 | 0.000 | 18.8 | 0.493 |
| 18.4 | 0.005 | 0.000 | 0.000 | 0.002 | 0.000 | 0.000 | 0.000 | 8.72 | 0.231 |
| 18.6 | 0.000 | 0.000 | 0.000 | 0.000 | 0.000 | 0.000 | 0.000 | 2.77 | 0.0739 |

The peaks at 1.5 keV are below. A peak's place in LAK is the energy that has the same share of the electrons above it.

| Phase | Binding energy (eV) | In LAK (eV) | Height (b/eV per atom) | Made of |
| --- | --- | --- | --- | --- |
| VN | 0.8 ± 0.1 | 0.9 | 119 | V d 70%, V p 21% |
| VN | 4.2 ± 0.1 | 4.3 | 114 | V d 38%, V p 37%, N p 14% |
| VN | 7.0 ± 0.1 | 7.1 | 130 | V s 41%, V p 26%, V d 23% |
| VN | 15.8 ± 0.5 | 16.3 | 481 | N s 85% |

## N2, a competing phase

In r²SCAN, on a 5×5×5 mesh, the highest filled level is at -6.0451 eV. The settings and the last cycles are below, and then, as a sample of VASP's projections, those of the highest filled band at the first k-point. The atoms are 8 N, in that order.

```
ENCUT = 500
ISMEAR = 0
SIGMA = 0.03
METAGGA = R2SCAN
LORBIT = 1
RWIGS = 0.85

       N       E                     dE             d eps       ncg     rms          rms(c)
DAV:   4    -0.736230655124E+02   -0.46060E-05   -0.28921E-04  1040   0.146E-01    0.339E-02
DAV:   5    -0.736230638343E+02    0.16781E-05   -0.20701E-05   760   0.375E-02
   1 F= -.73623064E+02 E0= -.73623064E+02  d E =-.244655E-27

band    20 # energy   -6.07666765 # occ.  2.00000000
ion      s     py     pz     px    dxy    dyz    dz2    dxz  x2-y2    tot
    1  0.010  0.029  0.028  0.027  0.000  0.001  0.000  0.001  0.000  0.095
    2  0.010  0.030  0.029  0.028  0.001  0.001  0.000  0.001  0.000  0.098
    3  0.009  0.029  0.028  0.026  0.000  0.001  0.000  0.001  0.000  0.094
    4  0.010  0.030  0.029  0.028  0.001  0.001  0.000  0.001  0.000  0.098
    5  0.010  0.029  0.028  0.027  0.000  0.001  0.000  0.001  0.000  0.095
    6  0.010  0.030  0.029  0.028  0.001  0.001  0.000  0.001  0.000  0.098
    7  0.009  0.029  0.028  0.026  0.000  0.001  0.000  0.001  0.000  0.094
    8  0.010  0.030  0.029  0.028  0.001  0.001  0.000  0.001  0.000  0.098
tot    0.078  0.235  0.227  0.216  0.004  0.005  0.000  0.004  0.000  0.769
```

In LAK, on a 5×5×5 mesh, the highest filled level is at -6.1325 eV. The settings and the last cycles are below, and then, as a sample of VASP's projections, those of the highest filled band at the first k-point. The atoms are 8 N, in that order.

```
ENCUT = 500
ISMEAR = 0
SIGMA = 0.03
METAGGA = LAK
LORBIT = 1
RWIGS = 0.85

       N       E                     dE             d eps       ncg     rms          rms(c)
DAV:   8    -0.671876165817E+02    0.26420E-04   -0.81871E-07   536   0.144E-02    0.590E-04
DAV:   9    -0.671876169688E+02   -0.38705E-06   -0.21268E-07   488   0.534E-03
   1 F= -.67187617E+02 E0= -.67187617E+02  d E =-.563839E-14

band    20 # energy   -6.16709733 # occ.  2.00000000
ion      s     py     pz     px    dxy    dyz    dz2    dxz  x2-y2    tot
    1  0.010  0.027  0.029  0.028  0.001  0.000  0.000  0.001  0.000  0.096
    2  0.010  0.027  0.029  0.028  0.001  0.000  0.000  0.001  0.000  0.096
    3  0.010  0.027  0.029  0.028  0.001  0.000  0.000  0.001  0.000  0.096
    4  0.010  0.027  0.029  0.028  0.001  0.000  0.000  0.001  0.000  0.096
    5  0.010  0.027  0.029  0.028  0.001  0.000  0.000  0.001  0.000  0.096
    6  0.010  0.027  0.029  0.028  0.001  0.000  0.000  0.001  0.000  0.096
    7  0.010  0.027  0.029  0.028  0.001  0.000  0.000  0.001  0.000  0.096
    8  0.010  0.027  0.029  0.028  0.001  0.000  0.000  0.001  0.000  0.096
tot    0.076  0.217  0.235  0.228  0.004  0.004  0.000  0.005  0.000  0.769
```

The filled states of r²SCAN, per eV and atom, summed from VASP's projections with a Gaussian of standard deviation 0.15 eV, and the two spectra in barns per eV and atom, are below. Rows with next to no filled states are left out.

| Binding energy (eV) | N s | N p | N d | At 1.5 keV | At 6 keV |
| --- | --- | --- | --- | --- | --- |
| -0.4 | 0.001 | 0.010 | 0.000 | 15.9 | 0.212 |
| -0.2 | 0.025 | 0.231 | 0.005 | 51.9 | 0.689 |
| 0.0 | 0.113 | 1.060 | 0.021 | 97.1 | 1.28 |
| 0.2 | 0.127 | 1.257 | 0.027 | 107 | 1.41 |
| 0.4 | 0.054 | 0.584 | 0.013 | 73.7 | 0.958 |
| 0.6 | 0.014 | 0.183 | 0.005 | 34.7 | 0.436 |
| 0.8 | 0.004 | 0.067 | 0.002 | 18.2 | 0.179 |
| 1.0 | 0.002 | 0.260 | 0.010 | 27.4 | 0.171 |
| 1.2 | 0.005 | 1.311 | 0.052 | 53.7 | 0.313 |
| 1.4 | 0.013 | 1.963 | 0.076 | 76.1 | 0.469 |
| 1.6 | 0.023 | 1.826 | 0.069 | 76 | 0.504 |
| 1.8 | 0.016 | 1.083 | 0.040 | 52.7 | 0.367 |
| 2.0 | 0.003 | 0.199 | 0.007 | 23.7 | 0.169 |
| 2.2 | 0.000 | 0.008 | 0.000 | 6.5 | 0.0462 |
| 3.2 | 0.000 | 0.000 | 0.000 | 29.5 | 0.519 |
| 3.4 | 0.029 | 0.009 | 0.000 | 145 | 2.54 |
| 3.6 | 0.408 | 0.135 | 0.004 | 393 | 6.91 |
| 3.8 | 1.236 | 0.413 | 0.011 | 589 | 10.4 |
| 4.0 | 0.737 | 0.247 | 0.006 | 487 | 8.56 |
| 4.2 | 0.081 | 0.027 | 0.001 | 220 | 3.87 |
| 4.4 | 0.002 | 0.001 | 0.000 | 54.5 | 0.959 |
| 18.6 | 0.002 | 0.001 | 0.000 | 87.3 | 1.53 |
| 18.8 | 0.129 | 0.053 | 0.006 | 350 | 6.14 |
| 19.0 | 1.186 | 0.488 | 0.057 | 759 | 13.3 |
| 19.2 | 1.878 | 0.772 | 0.091 | 891 | 15.6 |
| 19.4 | 0.515 | 0.211 | 0.025 | 567 | 9.94 |
| 19.6 | 0.025 | 0.010 | 0.001 | 195 | 3.43 |

The peaks at 1.5 keV are below. A peak's place in LAK is the energy that has the same share of the electrons above it.

| Phase | Binding energy (eV) | In LAK (eV) | Height (b/eV per atom) | Made of |
| --- | --- | --- | --- | --- |
| N2 | 0.1 ± <0.1 | 0.1 | 109 | N s 65%, N p 35% |
| N2 | 1.5 ± <0.1 | 1.5 | 79.4 | N p 85%, N s 15% |
| N2 | 3.8 ± 0.2 | 4.0 | 589 | N s 98% |
| N2 | 19.2 ± 0.4 | 19.6 | 891 | N s 98% |

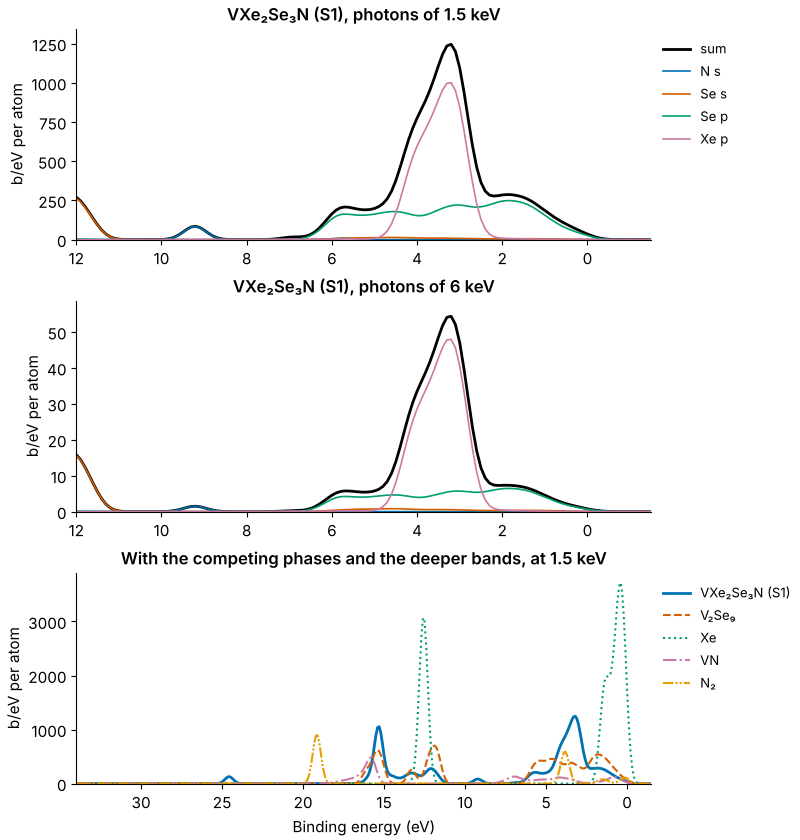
The valence photoemission of VXe2Se3N (S1) in r²SCAN without spin–orbit coupling, by orbital at two photon energies, and beside its competing phases. Each crystal's energies are counted from its own valence top, or Fermi level if it has no gap, and lines are drawn 0.6 eV wide. The first two panels are scaled to the upper band, so a deeper peak may run off them.

## Wall times

Each is the whole time from the start to the converged result. Like runs can differ several times over from one machine to another.

```
VASP, r²SCAN, valence states, VXe2Se3N (S1), 56 atoms, 500 eV, 6×4×2 k-points: 84.6 min on 60 virtual CPU cores (AMD EPYC)
VASP, LAK, valence states, VXe2Se3N (S1), 56 atoms, 500 eV, 6×4×2 k-points: 94.8 min on 60 virtual CPU cores (AMD EPYC)
VASP, r²SCAN, valence states, V2Se9, 22 atoms, 500 eV, 4×4×4 k-points: 8.1 min on 16 virtual CPU cores (Intel(R) Xeon(R) Processor @ 2.80GHz)
VASP, LAK, valence states, V2Se9, 22 atoms, 500 eV, 4×4×4 k-points: 6.6 min on 16 virtual CPU cores (AMD EPYC)
VASP, r²SCAN, valence states, Xe, 1 atoms, 500 eV, 8×8×8 k-points: 0.23 min on 16 virtual CPU cores (AMD EPYC)
VASP, LAK, valence states, Xe, 1 atoms, 500 eV, 8×8×8 k-points: 0.28 min on 16 virtual CPU cores (AMD EPYC)
VASP, r²SCAN, valence states, VN, 2 atoms, 500 eV, 14×16×16 k-points: 0.42 min on 16 virtual CPU cores (AMD EPYC)
VASP, LAK, valence states, VN, 2 atoms, 500 eV, 14×16×16 k-points: 0.38 min on 16 virtual CPU cores (Intel(R) Xeon(R) Processor)
VASP, r²SCAN, valence states, N2, 8 atoms, 500 eV, 5×5×5 k-points: 0.30 min on 16 virtual CPU cores (Intel(R) Xeon(R) Processor @ 2.80GHz)
VASP, LAK, valence states, N2, 8 atoms, 500 eV, 5×5×5 k-points: 0.37 min on 16 virtual CPU cores (AMD EPYC)
```
